# The orderings of Na13Li5Cu4Ag2Cl24 on framework F2

The nominal charges in Na13Li5Cu4Ag2Cl24 are Na +1, Li +1, Cu +1, Ag +1 and Cl -1. This lists ways in which its elements can be arranged on one framework, each relaxed, atoms and cell together. These energies come from a learned interatomic potential, not from DFT, and are for static structures at zero pressure.

Framework F2 was taken from state S52. In its cell of 48 atoms, Li, Na, Cu and Ag share sites, which gives 17298277920 arrangements. With the shared sites taken as alike it has space group Fm-3m, and 96 symmetry operations map the cell on itself. 2046 distinct ones were relaxed. A lattice cluster expansion proposed most of them, by importance sampling, but every energy is the potential's own. In 156 the atoms left the framework as they relaxed.

The mean cell, in Å and degrees: a 7.664, b 12.174, c 12.163, α 66.4, β 71.3, γ 71.6
Its other atoms, in fractional coordinates:
Cl 0.861 0.209 0.595
Cl 0.509 0.705 0.767
Cl 0.007 0.705 0.771
Cl 0.357 0.211 0.597
Cl 0.759 0.453 0.020
Cl 0.762 0.959 0.517
Cl 0.608 0.463 0.346
Cl 0.612 0.961 0.845
Cl 0.509 0.203 0.270
Cl 0.175 0.714 0.422
Cl 0.675 0.716 0.425
Cl 0.010 0.205 0.268
Cl 0.422 0.466 0.676
Cl 0.422 0.959 0.173
Cl 0.259 0.459 0.017
Cl 0.258 0.953 0.520
Cl 0.180 0.212 0.929
Cl 0.862 0.709 0.100
Cl 0.362 0.713 0.093
Cl 0.682 0.214 0.925
Cl 0.113 0.461 0.345
Cl 0.110 0.960 0.851
Cl 0.926 0.459 0.678
Cl 0.926 0.966 0.175
The shared sites:
1 0.513 0.210 0.767
2 0.933 0.963 0.678
3 0.181 0.213 0.429
4 0.014 0.212 0.765
5 0.265 0.460 0.513
6 0.767 0.960 0.011
7 0.181 0.709 0.932
8 0.763 0.458 0.513
9 0.431 0.962 0.682
10 0.436 0.460 0.181
11 0.685 0.208 0.430
12 0.094 0.462 0.849
13 0.346 0.208 0.097
14 0.098 0.960 0.347
15 0.932 0.463 0.182
16 0.595 0.460 0.848
17 0.514 0.714 0.263
18 0.847 0.709 0.598
19 0.853 0.209 0.096
20 0.680 0.712 0.930
21 0.351 0.709 0.599
22 0.016 0.710 0.263
23 0.260 0.957 0.016
24 0.603 0.960 0.348

Each line gives the elements on the shared sites in that order, the space group before relaxing if it isn't P1, the number of arrangements that symmetry makes the same as this one, the relaxed volume in Å³/atom, and the energy in meV per atom above the lowest state of Na13Li5Cu4Ag2Cl24 that the search found. These are the 100 lowest of the 2046, in no order.

Li Li Li Na Li Na Na Li Na Na Na Na Na Na Na Na Na Na Cu Cu Cu Cu Ag Ag, ×96, 20.34, +2.6
Na Cu Na Na Li Na Na Cu Ag Li Na Cu Na Na Na Na Li Na Li Ag Na Na Cu Li, ×96, 20.36, +3.0
Na Na Li Li Na Na Cu Na Li Na Cu Li Li Na Ag Na Cu Cu Na Na Ag Na Na Na, ×96, 20.35, +2.9
Na Li Li Li Li Na Na Na Na Na Li Na Na Na Na Na Na Na Cu Cu Cu Cu Ag Ag, ×96, 20.23, +2.9
Na Li Na Li Na Na Na Cu Na Cu Ag Cu Na Ag Na Li Na Na Na Li Na Na Li Cu, ×96, 20.35, +2.5
Na Cu Na Na Ag Na Na Cu Na Cu Na Cu Na Na Li Ag Li Na Li Na Na Na Li Li, C2, ×48, 20.34, +2.3
Na Cu Li Na Na Ag Na Li Li Li Na Cu Na Ag Na Na Na Na Na Li Na Na Cu Cu, ×96, 20.33, +2.2
Cu Ag Cu Na Na Na Na Na Ag Na Na Na Na Li Na Na Li Na Li Cu Cu Li Na Li, Cm, ×48, 20.33, +2.2
Cu Na Li Na Na Na Na Na Ag Li Na Na Li Li Na Na Ag Na Li Cu Cu Cu Na Na, ×96, 20.36, +2.9
Na Na Li Na Cu Li Li Li Cu Ag Na Ag Na Li Cu Cu Na Na Na Na Na Na Na Na, ×96, 20.36, +2.9
Li Na Na Li Na Na Cu Li Na Ag Li Ag Cu Na Na Na Cu Cu Na Na Na Na Li Na, ×96, 20.35, +2.3
Li Li Li Na Li Na Na Na Na Na Li Na Na Na Na Na Na Na Cu Cu Cu Cu Ag Ag, ×96, 20.34, +1.1
Cu Li Cu Na Na Na Na Ag Na Li Li Na Na Ag Na Na Na Na Cu Li Cu Li Na Na, ×96, 20.35, +2.9
Li Li Li Li Li Na Na Na Na Na Na Na Na Na Na Na Na Na Cu Cu Cu Cu Ag Ag, ×96, 20.34, +1.1
Li Na Li Li Li Na Na Na Na Na Li Na Na Na Na Na Na Na Cu Cu Cu Cu Ag Ag, ×96, 20.39, +2.7
Cu Na Cu Na Ag Na Na Na Na Li Na Na Na Ag Li Na Li Na Cu Li Cu Li Na Na, ×96, 20.30, +2.7
Li Li Li Li Li Na Na Ag Na Na Na Na Na Na Na Na Na Na Cu Cu Cu Cu Ag Na, ×96, 20.32, +2.1
Ag Na Na Cu Na Na Li Na Na Na Cu Na Cu Na Na Li Li Cu Ag Li Na Na Li Na, ×96, 20.34, +1.7
Na Na Li Cu Na Na Li Li Na Na Cu Ag Cu Na Na Na Li Cu Ag Na Na Na Li Na, ×96, 20.34, +2.6
Na Na Na Na Cu Li Na Na Cu Na Li Na Na Cu Li Cu Na Ag Na Na Ag Li Na Li, ×96, 20.40, +2.8
Li Na Na Na Li Cu Na Na Cu Li Na Na Na Cu Cu Li Na Li Na Na Na Na Ag Ag, ×48, 20.33, +2.5
Ag Li Li Na Na Li Na Li Na Cu Na Cu Li Na Na Na Na Na Ag Na Na Na Cu Cu, ×96, 20.37, +2.7
Li Li Li Li Li Na Ag Na Na Na Na Na Na Na Na Na Na Na Cu Cu Cu Cu Na Ag, ×96, 20.35, +1.5
Cu Na Cu Na Na Na Li Na Na Li Li Na Na Na Na Na Ag Ag Cu Li Cu Li Na Na, ×96, 20.32, +2.6
Li Na Li Li Li Na Na Na Na Li Na Na Na Na Na Na Na Na Cu Cu Cu Cu Ag Ag, ×96, 20.35, +2.4
Li Na Li Li Li Na Na Na Na Na Na Na Na Li Na Na Na Na Cu Cu Cu Cu Ag Ag, ×96, 20.39, +2.3
Cu Na Cu Na Na Li Na Na Na Na Na Ag Li Ag Na Na Na Na Cu Li Cu Li Li Na, ×96, 20.37, +2.9
Li Ag Li Li Li Na Na Na Na Na Na Na Na Na Na Na Na Na Cu Cu Cu Cu Li Ag, ×96, 20.39, +2.2
Li Na Cu Na Li Na Li Na Na Na Na Li Na Na Na Na Ag Ag Li Cu Cu Cu Na Na, ×96, 20.36, +2.7
Li Na Ag Cu Na Na Li Li Li Na Cu Na Cu Na Na Na Li Cu Ag Na Na Na Na Na, ×96, 20.33, +1.9
Li Na Li Li Li Na Na Na Na Na Na Na Na Na Na Na Li Na Cu Cu Cu Cu Ag Ag, ×96, 20.36, +2.0
Na Li Li Li Li Na Cu Na Na Na Li Na Cu Na Na Na Cu Cu Na Ag Na Ag Na Na, ×96, 20.38, +2.3
Li Li Li Na Li Li Na Na Na Na Na Na Na Na Na Na Na Na Cu Cu Cu Cu Ag Ag, ×96, 20.36, +1.9
Li Na Li Na Na Na Li Na Na Na Na Li Na Na Na Li Ag Ag Cu Cu Cu Cu Na Na, Cm, ×48, 20.34, +1.2
Li Li Li Na Li Na Na Na Na Na Na Li Na Na Na Na Na Na Cu Cu Cu Cu Ag Ag, ×96, 20.35, +1.7
Cu Na Cu Na Na Na Li Na Na Na Na Li Ag Na Li Na Ag Na Cu Li Cu Li Na Na, ×96, 20.32, +3.0
Na Na Na Cu Ag Li Li Ag Na Na Cu Li Cu Na Na Na Li Cu Li Na Na Na Na Na, ×96, 20.41, +2.5
Li Li Li Li Li Ag Na Na Na Na Na Na Na Na Na Na Na Na Cu Cu Cu Cu Na Ag, ×96, 20.35, +1.6
Li Na Li Li Li Na Na Na Na Na Na Li Na Na Na Na Na Na Cu Cu Cu Cu Ag Ag, ×96, 20.34, +1.9
Li Li Li Li Li Na Na Na Na Na Na Na Na Na Na Na Na Ag Cu Cu Cu Cu Ag Na, ×96, 20.32, +1.9
Na Ag Na Na Li Cu Na Na Cu Na Li Ag Na Cu Cu Li Na Na Na Na Na Li Li Na, ×96, 20.36, +2.9
Li Li Li Li Li Na Na Na Na Na Na Na Na Na Na Na Ag Na Cu Cu Cu Cu Na Ag, ×96, 20.35, +1.4
Li Ag Na Na Li Cu Na Na Cu Na Na Na Li Cu Cu Li Na Na Na Na Na Na Li Ag, ×96, 20.35, +2.3
Li Li Li Na Li Na Li Na Na Na Na Na Na Na Na Na Na Na Cu Cu Cu Cu Ag Ag, ×96, 20.34, +1.3
Li Na Li Li Li Na Li Na Na Na Na Na Na Na Na Na Na Na Cu Cu Cu Cu Ag Ag, ×96, 20.38, +2.6
Li Li Li Li Li Na Na Na Ag Na Na Na Na Na Na Na Na Na Cu Cu Cu Cu Ag Na, ×96, 20.33, +1.8
Na Ag Na Na Cu Cu Na Na Cu Na Na Na Na Cu Li Li Li Na Na Na Na Li Li Ag, Cm, ×48, 20.40, +2.9
Na Na Na Li Na Ag Cu Na Ag Li Li Na Cu Li Na Na Cu Cu Na Li Na Na Na Na, ×96, 20.39, +2.8
Na Na Na Na Li Cu Na Na Cu Na Li Na Na Cu Li Cu Na Na Na Ag Ag Li Na Li, ×96, 20.38, +1.5
Na Cu Na Na Na Ag Na Li Li Cu Na Li Na Ag Na Na Na Li Li Na Na Na Cu Cu, ×96, 20.38, +2.2
Li Li Li Li Li Ag Na Na Na Na Na Na Na Na Na Na Na Na Cu Cu Cu Cu Ag Na, ×96, 20.33, +1.8
Li Li Li Li Li Na Na Na Na Ag Na Na Na Na Na Na Na Na Cu Cu Cu Cu Na Ag, ×96, 20.34, +1.6
Na Na Ag Cu Na Na Cu Li Ag Na Cu Na Li Li Na Na Li Cu Na Na Na Li Na Na, ×96, 20.36, +2.5
Li Li Li Li Na Na Li Na Na Na Na Na Na Na Na Na Na Na Cu Cu Cu Cu Ag Ag, ×96, 20.34, +2.1
Li Li Li Li Na Na Na Na Na Na Na Na Na Na Li Na Na Na Cu Cu Cu Cu Ag Ag, ×96, 20.39, +2.3
Li Li Li Li Li Na Na Na Na Na Na Ag Na Na Na Na Na Na Cu Cu Cu Cu Ag Na, ×96, 20.34, +1.9
Li Na Ag Na Cu Li Na Na Li Na Ag Na Na Cu Cu Cu Na Li Na Na Na Li Na Na, ×96, 20.36, +2.7
Na Na Na Na Cu Li Na Na Cu Li Ag Na Li Cu Cu Li Ag Na Li Na Na Na Na Na, ×96, 20.34, +2.5
Na Cu Na Li Na Ag Na Cu Na Cu Na Li Na Na Li Ag Na Na Na Li Na Na Li Cu, ×96, 20.35, +2.7
Na Na Ag Cu Na Na Li Na Li Na Cu Na Cu Na Li Na Li Cu Ag Na Na Li Na Na, ×96, 20.34, +2.6
Li Li Li Li Na Na Na Na Na Na Na Li Na Na Na Na Na Na Cu Cu Cu Cu Ag Ag, ×96, 20.35, +1.8
Li Li Li Li Na Li Na Na Na Na Na Na Na Na Na Na Na Na Cu Cu Cu Cu Ag Ag, ×96, 20.36, +1.7
Na Na Na Na Cu Li Na Na Li Ag Na Ag Na Cu Cu Cu Li Na Li Na Na Na Li Na, ×96, 20.38, +2.7
Na Li Na Na Li Cu Li Na Cu Na Na Na Na Cu Cu Li Na Na Li Ag Na Ag Na Na, ×96, 20.36, +2.5
Na Na Na Na Cu Li Na Na Li Na Na Li Li Cu Cu Cu Na Na Na Li Ag Ag Na Na, ×96, 20.41, +2.3
Ag Na Ag Cu Na Na Li Li Li Na Cu Na Cu Na Li Na Li Cu Na Na Na Na Na Na, ×96, 20.37, +2.8
Li Li Li Li Na Na Na Na Na Na Na Na Na Na Na Na Li Na Cu Cu Cu Cu Ag Ag, ×96, 20.35, +1.8
Li Na Na Na Cu Li Na Na Li Li Na Na Na Cu Cu Cu Li Ag Na Na Ag Na Na Na, ×96, 20.39, +2.6
Li Li Li Li Li Na Na Na Na Na Na Na Na Na Na Na Ag Na Cu Cu Cu Cu Ag Na, ×96, 20.34, +1.7
Na Na Na Na Cu Li Na Ag Li Li Na Ag Na Cu Cu Cu Li Na Na Na Na Li Na Na, ×48, 20.37, +2.6
Na Na Li Cu Na Na Cu Na Li Na Cu Na Cu Na Na Ag Li Li Ag Na Na Na Na Li, ×96, 20.36, +2.8
Na Li Na Na Cu Li Li Na Li Ag Na Ag Na Cu Cu Cu Na Na Na Na Na Li Na Na, ×96, 20.35, +2.3
Cu Li Li Li Li Na Na Na Na Na Na Na Na Na Na Na Na Na Cu Cu Cu Li Ag Ag, ×96, 20.36, +2.8
Na Na Ag Na Cu Li Na Li Li Ag Na Na Na Cu Cu Cu Na Li Na Na Na Na Li Na, ×96, 20.36, +2.6
Li Li Na Li Ag Na Na Cu Na Cu Na Cu Na Na Ag Li Na Na Na Na Na Na Li Cu, Cm, ×48, 20.38, +2.6
Na Na Na Na Li Cu Li Na Cu Li Na Na Na Cu Cu Li Na Na Li Na Na Ag Ag Na, ×96, 20.37, +2.6
Li Li Li Li Na Na Na Na Na Li Na Na Na Na Na Na Na Na Cu Cu Cu Cu Ag Ag, ×96, 20.34, +2.5
Li Li Li Li Na Na Na Na Li Na Na Na Na Na Na Na Na Na Cu Cu Cu Cu Ag Ag, ×96, 20.34, +2.0
Na Na Na Na Cu Cu Na Li Li Ag Li Na Na Li Cu Cu Na Na Na Na Na Li Ag Na, ×96, 20.38, +2.9
Li Li Li Li Na Na Na Na Na Na Na Na Na Na Na Na Na Li Cu Cu Cu Cu Ag Ag, ×96, 20.43, +2.5
Na Na Na Na Cu Li Na Ag Cu Ag Na Na Na Li Cu Cu Na Li Na Na Li Na Li Na, ×48, 20.37, +2.9
Ag Li Li Li Li Na Na Na Na Na Na Na Na Na Na Na Na Na Cu Cu Cu Cu Ag Li, ×96, 20.23, +2.9
Cu Na Cu Na Na Na Na Na Na Na Li Na Ag Na Na Li Na Na Cu Cu Li Li Ag Li, ×96, 20.33, +2.9
Li Li Li Li Li Na Na Na Na Na Na Na Na Na Na Ag Na Na Cu Cu Cu Cu Ag Na, ×96, 20.34, +1.5
Li Li Cu Na Na Na Li Na Na Li Na Na Na Na Na Na Ag Ag Li Cu Cu Cu Na Na, P-1, ×48, 20.36, +2.8
Cu Li Cu Li Na Na Na Na Na Na Na Na Na Na Na Li Na Na Cu Li Cu Li Ag Ag, ×96, 20.33, +2.1
Cu Na Cu Na Na Na Na Ag Na Li Li Na Na Li Na Ag Na Na Cu Cu Li Li Na Na, ×96, 20.35, +2.7
Na Na Na Na Cu Li Na Na Cu Li Li Na Na Cu Li Cu Na Ag Na Na Ag Li Na Na, ×96, 20.38, +2.4
Na Li Na Na Li Na Na Cu Na Cu Li Cu Na Na Ag Ag Na Na Na Li Na Na Li Cu, ×96, 20.36, +2.2
Na Na Na Li Na Na Cu Na Na Na Cu Na Li Na Li Na Cu Cu Na Ag Ag Li Li Na, ×96, 20.35, +2.2
Na Li Ag Na Na Na Na Cu Li Cu Na Cu Na Na Ag Na Na Li Li Na Na Na Li Cu, ×96, 20.30, +2.5
Na Na Na Na Li Cu Na Na Cu Li Na Na Na Cu Li Cu Na Na Li Na Na Li Ag Ag, ×96, 20.35, +2.0
Li Li Li Li Li Na Ag Na Na Na Na Na Na Na Na Na Na Na Cu Cu Cu Cu Ag Na, ×96, 20.33, +1.7
Li Li Li Li Li Na Na Na Na Na Na Na Na Na Ag Na Na Na Cu Cu Cu Cu Ag Na, ×96, 20.33, +2.0
Cu Ag Cu Li Ag Na Na Na Na Na Na Li Na Na Na Li Na Na Cu Li Li Cu Na Na, ×96, 20.38, +2.8
Ag Na Na Ag Cu Cu Na Li Li Na Na Na Na Li Cu Cu Na Li Na Na Li Na Na Na, Cm, ×48, 20.37, +2.3
Na Li Na Na Na Na Na Cu Na Cu Na Cu Li Na Na Li Ag Na Na Li Na Ag Li Cu, ×96, 20.39, +2.2
Li Li Li Li Na Na Na Li Na Na Na Na Na Na Na Na Na Na Cu Cu Cu Cu Ag Ag, ×96, 20.34, +2.8
Cu Na Cu Li Na Na Na Li Na Na Ag Na Ag Li Na Na Na Na Cu Li Cu Li Na Na, ×96, 20.37, +2.3
Na Cu Na Na Na Na Na Cu Na Cu Na Cu Na Na Li Na Na Li Li Ag Na Ag Li Li, ×96, 20.35, +2.8

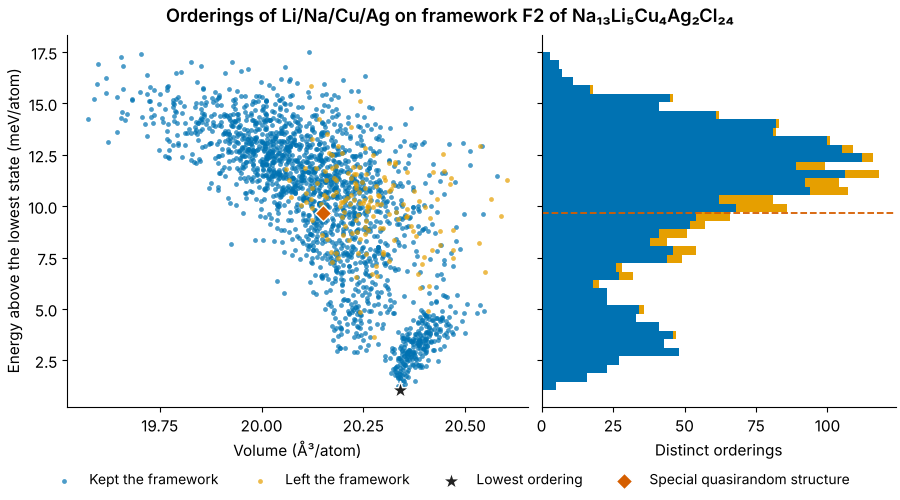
A sample of 2,046 orderings of Li/Na/Cu/Ag in the 48-atom cell of framework F2, weighted towards low energies, lies from +1.1 to +17.5 meV/atom once relaxed. The special quasirandom structure lies at +9.7. In 156 the atoms left the framework.
